# Phonon polaritons: Mn2Zn3Cu2Ni2Cl18, polymorph F2

The nominal charges in Mn2Zn3Cu2Ni2Cl18 are Mn +2, Zn +2, Cu +2, Ni +2 and Cl -1.

## Ordering S1056 (P1)

It stands for 18% of the polymorph at 300 K. Its modes are its own, so what follows isn't averaged with other orderings.

The modes are from r²SCAN+rVV10 with a Hubbard U of 3.21 eV on Cu, 2.66 eV on Mn and 4.2 eV on Ni, and the response to a field from HSE06, in our DFT code. The log of the vibrations tells of the spins and the U.

Light and a polar vibration of the same frequency mix into a phonon polariton. Its wave vector is k = 2πν√ε(ν), where ε(ν) is ε∞ plus each mode's S/(ν₀² − ν²). The strengths S follow from the Born charges and the modes, and are printed in the log of the infrared spectrum.

With ε∞ of 3.772, 3.281 and 3.223 along x, y and z, and without damping, these give the following. A dash marks a negative permittivity, at which no wave travels. Only the diagonal is used, which is approximate in a crystal of this low symmetry.

| cm⁻¹ | ε xx | ε yy | ε zz | k/2π along x, y, z's fields (cm⁻¹) |
| --- | --- | --- | --- | --- |
| 5.4 | 7.98 | 8.02 | 5.33 | 15 15 12 |
| 10.4 | 8.00 | 8.04 | 5.34 | 29 29 24 |
| 15.4 | 8.02 | 8.08 | 5.35 | 44 44 36 |
| 20.4 | 8.05 | 8.13 | 5.37 | 58 58 47 |
| 25.4 | 8.08 | 8.20 | 5.40 | 72 73 59 |
| 30.4 | 8.13 | 8.29 | 5.44 | 87 88 71 |
| 35.4 | 8.19 | 8.41 | 5.49 | 101 103 83 |
| 40.4 | 8.27 | 8.56 | 5.55 | 116 118 95 |
| 45.4 | 8.38 | 8.74 | 5.63 | 131 134 108 |
| 50.4 | 13.95 | 9.61 | 8.14 | 188 156 144 |
| 55.4 | 8.56 | 9.32 | 5.85 | 162 169 134 |
| 60.4 | 8.73 | 9.30 | 6.02 | 178 184 148 |
| 65.4 | 9.01 | 13.26 | 7.32 | 196 238 177 |
| 70.4 | 9.52 | 9.06 | 5.94 | 217 212 172 |
| 75.4 | -3.85 | -25.22 | -28.21 | – – – |
| 80.4 | 10.71 | 11.00 | 6.03 | 263 267 197 |
| 85.4 | 9.06 | 2.55 | 1.42 | 257 136 102 |
| 90.4 | 8.51 | 19.79 | 32.51 | 264 402 515 |
| 95.4 | 9.09 | 13.47 | 6.54 | 288 350 244 |
| 100.4 | 8.51 | 12.04 | 5.86 | 293 348 243 |
| 105.4 | 9.09 | 12.94 | 5.01 | 318 379 236 |
| 110.4 | 10.20 | 35.02 | 10.83 | 353 653 363 |
| 115.4 | 10.39 | -6.37 | 2.85 | 372 – 195 |
| 120.4 | 11.69 | 10.70 | 5.96 | 412 394 294 |
| 125.4 | 4.00 | 3.19 | 4.67 | 251 224 271 |
| 130.4 | 12.86 | 11.55 | 6.88 | 468 443 342 |
| 135.4 | 8.49 | 5.34 | 5.69 | 394 313 323 |
| 140.4 | 39.88 | 348.27 | 104.79 | 887 2620 1437 |
| 145.4 | 6.58 | -32.83 | -7.74 | 373 – – |
| 150.4 | 7.99 | 19.87 | 7.97 | 425 670 425 |
| 155.4 | 10.25 | 35.81 | 14.87 | 498 930 599 |
| 160.4 | -0.49 | -49.26 | -13.02 | – – – |
| 165.4 | 13.32 | -1.76 | 3.03 | 604 – 288 |
| 170.4 | 27.72 | 60.35 | 25.43 | 897 1324 859 |
| 175.4 | 14.95 | 4.80 | 4.75 | 678 384 382 |
| 180.4 | 18.67 | -8.46 | -0.22 | 780 – – |
| 185.4 | 31.92 | -10.53 | -0.75 | 1047 – – |
| 190.4 | 55.23 | -7.46 | 2.62 | 1415 – 308 |
| 195.4 | -46.71 | -4.92 | 1.95 | – – 273 |
| 200.4 | -29.69 | -0.27 | -1.10 | – – – |
| 205.4 | -6.04 | 0.59 | 1.33 | – 158 236 |
| 210.4 | -23.35 | -1.78 | 3.73 | – – 407 |
| 215.4 | -3.44 | -4.99 | 1.77 | – – 287 |
| 220.4 | -13.82 | -4.67 | 3.28 | – – 399 |
| 225.4 | -20.09 | -1.60 | 3.52 | – – 423 |
| 230.4 | -5.88 | 1.59 | 4.28 | – 291 477 |
| 235.4 | -2.10 | 1.44 | 3.47 | – 282 439 |
| 240.4 | -10.15 | -0.87 | 3.28 | – – 435 |
| 245.4 | -3.30 | 2.17 | 3.67 | – 362 470 |
| 250.4 | -2.88 | -2.44 | 4.91 | – – 555 |
| 255.4 | 0.43 | 0.15 | 6.16 | 168 97 634 |
| 260.4 | -1.45 | 0.80 | 7.09 | – 233 693 |
| 265.4 | -2.37 | 1.06 | 12.45 | – 274 937 |
| 270.4 | -1.82 | 1.32 | 1.87 | – 310 369 |
| 275.4 | -1.16 | 29.01 | 211.12 | – 1483 4002 |
| 280.4 | -0.57 | 0.35 | -3.80 | – 165 – |
| 285.4 | 0.40 | 0.88 | 2.19 | 180 268 422 |
| 290.4 | 3.54 | 1.09 | 6.66 | 546 304 750 |
| 295.4 | -0.14 | 1.26 | -0.19 | – 332 – |
| 300.4 | 0.75 | 1.41 | 2.74 | 260 356 497 |
| 305.4 | 0.13 | 1.51 | -2.00 | 111 375 – |
| 310.4 | 0.70 | 1.61 | 0.20 | 260 394 140 |
| 315.4 | 0.95 | 1.70 | 0.80 | 308 412 282 |
| 320.4 | 1.14 | 1.78 | 1.14 | 343 428 342 |
| 325.4 | 1.30 | 1.85 | 1.38 | 372 443 382 |
| 330.4 | 1.44 | 1.92 | 1.56 | 397 458 413 |
| 335.4 | 1.57 | 1.98 | 1.70 | 420 472 438 |
| 340.4 | 1.68 | 2.03 | 1.82 | 441 485 460 |
| 345.4 | 1.78 | 2.09 | 1.92 | 461 499 479 |
| 350.4 | 1.87 | 2.13 | 2.01 | 479 512 497 |
| 355.4 | 1.95 | 2.18 | 2.09 | 497 524 513 |
| 360.4 | 2.03 | 2.22 | 2.15 | 514 537 529 |
| 365.4 | 2.10 | 2.26 | 2.21 | 530 549 544 |
| 370.4 | 2.17 | 2.29 | 2.27 | 546 561 558 |
| 375.4 | 2.23 | 2.33 | 2.31 | 561 573 571 |
| 380.4 | 2.29 | 2.36 | 2.36 | 576 584 584 |
| 385.4 | 2.35 | 2.39 | 2.40 | 590 596 597 |

Where some of the whole tensor's principal values are negative and others positive the crystal is hyperbolic, and guides light on cones. These are the ranges over which the number of negative values stays the same, leaving out those narrower than 3 cm⁻¹:

| From (cm⁻¹) | To (cm⁻¹) | Signs |
| --- | --- | --- |
| 113 | 116 | one principal value negative |
| 201 | 206 | two negative |
| 263 | 267 | one principal value negative |
| 276 | 280 | two negative |
| 287 | 290 | one principal value negative |
| 292 | 297 | one principal value negative |
| 304 | 311 | one principal value negative |

A flat face binds a surface polariton near where ε rises through −1, and a small sphere resonates where it rises through −2. Taking each axis as if it were isotropic, and leaving out crossings that lie within 1 cm⁻¹ of a mode with strength along that axis:

| Axis | ε = −1 (cm⁻¹) | ε = −2 (cm⁻¹) |
| --- | --- | --- |
| x | 196, 222, 248, 277, 293 | 196, 222, 247, 266, 270 |
| y | 205, 277 | 158, 204, 222, 277 |
| z | 157, 287, 294, 307 | 282, 293, 305 |

With a break of under 0.5 cm⁻¹ taken as none, the widest band in which ε is under −1 is 223.2–239.1 cm⁻¹ along x, 183.4–196.9 cm⁻¹ along y and 275.5–282.5 cm⁻¹ along z. Such a band can end within 1 cm⁻¹ of a mode, and so at a crossing that the table leaves out.

Along x the end at 239.1 cm⁻¹ is only a weak mode's break. With breaks of under 2 cm⁻¹ passed over, as a little damping would close them, the band goes on to 277.3 cm⁻¹.

Along y the end at 196.9 cm⁻¹ is only a weak mode's break. With breaks of under 2 cm⁻¹ passed over, as a little damping would close them, the band goes on to 205 cm⁻¹.

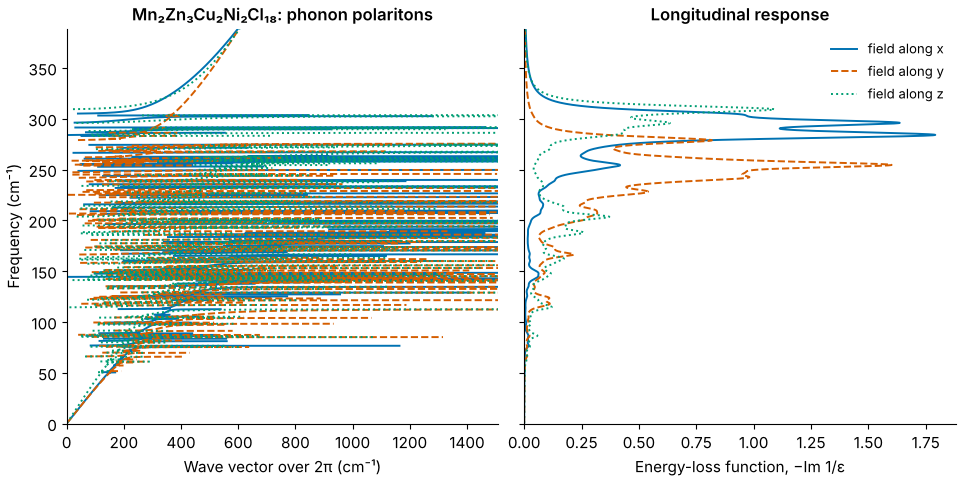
Left: the dispersion of light in ordering S1056 (P1), without damping, for a field along each Cartesian axis. No wave travels where a curve is missing. Right: the energy-loss function with the assumed widths, which peaks at the longitudinal frequencies.

The widest ranges over which it is hyperbolic without a break, on a grid with steps of 0.06 cm⁻¹, are 193–218, 275–297 and 218–237 cm⁻¹.
